# The vibrations under pressure: AcV9Sn2, polymorph F1

AcV9Sn2 is treated as an alloy, with no charges.

## Ordering F1-1 (P-3m1)

It stands for 86% of the polymorph at 300 K. Its modes are its own, so what follows isn't averaged with other orderings.

The modes are from r²SCAN+rVV10, in our DFT code. The log of the vibrations tells of the spins.

Pressure shortens bonds and usually raises their frequencies, and a mode that falls instead may point to a coming distortion. The elastic constants and the atoms' shifts under strain, from strained cells, gave the cell and the atoms for a small pressure of each sign. Each of those cells then had its force constants calculated as the relaxed one had, by displacements of 0.015 Å in r²SCAN+rVV10, in our DFT code.

The relaxed cell was strained in each of the six ways, in both senses, with the atoms held at their fractional places. The stress in GPa, positive in tension, and the forces in eV/Å are from r²SCAN+rVV10 on a mesh of 10×10×3 k-points. Shears are engineering strains, and tensors are listed as xx, yy, zz, yz, xz and xy. Our DFT code returned:

```
strain xx +1%
stress 1.9603 0.7341 0.7555 0.1280 0.0000 0.0000
V1 0.00000 -0.04413 0.01962
V2 0.00000 -0.00975 -0.05264
V3 0.00000 -0.01335 -0.00371
V4 0.00000 0.01335 0.00371
V5 0.00000 0.00975 0.05264
V6 0.00000 0.04413 -0.01962
V7 0.00000 0.00000 0.00000
V8 0.00000 -0.01812 0.02040
V9 0.00000 0.01812 -0.02040
Sn1 0.00000 -0.02070 0.00162
Sn2 0.00000 0.02070 -0.00162
Ac1 0.00000 0.00000 0.00000

strain xx -1%
stress -2.0338 -0.8042 -0.9305 -0.1334 0.0000 0.0000
V1 0.00000 0.04938 -0.02111
V2 0.00000 0.01180 0.05799
V3 0.00000 0.01438 -0.01591
V4 0.00000 -0.01438 0.01591
V5 0.00000 -0.01180 -0.05799
V6 0.00000 -0.04938 0.02111
V7 0.00000 0.00000 0.00000
V8 0.00000 0.02040 -0.04105
V9 0.00000 -0.02040 0.04105
Sn1 0.00000 0.02320 -0.00131
Sn2 0.00000 -0.02320 0.00131
Ac1 0.00000 0.00000 0.00000

strain yy +1%
stress 0.7459 1.9486 0.7556 -0.1257 0.0000 0.0000
V1 0.00000 0.04294 0.01962
V2 0.00000 0.00930 -0.05262
V3 0.00000 0.01342 -0.00372
V4 0.00000 -0.01342 0.00372
V5 0.00000 -0.00930 0.05262
V6 0.00000 -0.04294 -0.01962
V7 0.00000 0.00000 0.00000
V8 0.00000 0.01919 0.02041
V9 0.00000 -0.01919 -0.02041
Sn1 0.00000 0.02065 0.00161
Sn2 0.00000 -0.02065 -0.00161
Ac1 0.00000 0.00000 0.00000

strain yy -1%
stress -0.7929 -2.0451 -0.9306 0.1354 0.0000 0.0000
V1 0.00000 -0.05065 -0.02110
V2 0.00000 -0.01225 0.05798
V3 0.00000 -0.01416 -0.01594
V4 0.00000 0.01416 0.01594
V5 0.00000 0.01225 -0.05798
V6 0.00000 0.05065 0.02110
V7 0.00000 0.00000 0.00000
V8 0.00000 -0.01933 -0.04106
V9 0.00000 0.01933 0.04106
Sn1 0.00000 -0.02327 -0.00128
Sn2 0.00000 0.02327 0.00128
Ac1 0.00000 0.00000 0.00000

strain zz +1%
stress 0.8327 0.8327 1.6499 0.0000 0.0000 0.0000
V1 0.00000 0.00000 0.04098
V2 0.00000 0.00000 0.09955
V3 0.00000 0.00000 -0.02723
V4 0.00000 0.00000 0.02723
V5 0.00000 0.00000 -0.09955
V6 0.00000 0.00000 -0.04098
V7 0.00000 0.00000 0.00000
V8 0.00000 0.00000 0.02175
V9 0.00000 0.00000 -0.02175
Sn1 0.00000 0.00000 -0.08715
Sn2 0.00000 0.00000 0.08715
Ac1 0.00000 0.00000 0.00000

strain zz -1%
stress -0.8489 -0.8489 -1.9574 0.0000 0.0000 0.0000
V1 0.00000 0.00000 -0.04740
V2 0.00000 0.00000 -0.09597
V3 0.00000 0.00000 -0.00903
V4 0.00000 0.00000 0.00903
V5 0.00000 0.00000 0.09597
V6 0.00000 0.00000 0.04740
V7 0.00000 0.00000 0.00000
V8 0.00000 0.00000 -0.05071
V9 0.00000 0.00000 0.05071
Sn1 0.00000 0.00000 0.09477
Sn2 0.00000 0.00000 -0.09477
Ac1 0.00000 0.00000 0.00000

strain yz +2%
stress 0.2245 -0.3141 -0.0788 1.3326 0.0000 0.0000
V1 0.00000 -0.02295 0.00104
V2 0.00000 -0.00144 0.00092
V3 0.00000 -0.00741 -0.00803
V4 0.00000 0.00741 0.00803
V5 0.00000 0.00144 -0.00092
V6 0.00000 0.02295 -0.00104
V7 0.00000 0.00000 0.00000
V8 0.00000 0.00447 -0.01059
V9 0.00000 -0.00447 0.01059
Sn1 0.00000 -0.03608 -0.00317
Sn2 0.00000 0.03608 0.00317
Ac1 0.00000 0.00000 0.00000

strain yz -2%
stress -0.2993 0.2094 -0.0832 -1.3077 0.0000 0.0000
V1 0.00000 0.01586 0.00112
V2 0.00000 -0.00075 0.00050
V3 0.00000 0.00890 -0.00876
V4 0.00000 -0.00890 0.00876
V5 0.00000 0.00075 -0.00050
V6 0.00000 -0.01586 -0.00112
V7 0.00000 0.00000 0.00000
V8 0.00000 0.00038 -0.01165
V9 0.00000 -0.00038 0.01165
Sn1 0.00000 0.04125 -0.00294
Sn2 0.00000 -0.04125 0.00294
Ac1 0.00000 0.00000 0.00000

strain xz +2%
stress -0.0525 -0.0373 -0.0810 -0.0124 1.3202 0.2618
V1 -0.01940 0.00354 0.00108
V2 -0.00035 0.00108 0.00071
V3 -0.00815 -0.00073 -0.00839
V4 0.00815 0.00073 0.00839
V5 0.00035 -0.00108 -0.00071
V6 0.01940 -0.00354 -0.00108
V7 0.00000 0.00000 0.00000
V8 0.00204 -0.00242 -0.01112
V9 -0.00204 0.00242 0.01112
Sn1 -0.03867 -0.00258 -0.00305
Sn2 0.03867 0.00258 0.00305
Ac1 0.00000 0.00000 0.00000

strain xz -2%
stress -0.0524 -0.0373 -0.0810 -0.0124 -1.3202 -0.2618
V1 0.01940 0.00354 0.00107
V2 0.00035 0.00108 0.00071
V3 0.00815 -0.00073 -0.00839
V4 -0.00815 0.00073 0.00839
V5 -0.00035 -0.00108 -0.00071
V6 -0.01940 -0.00354 -0.00107
V7 0.00000 0.00000 0.00000
V8 -0.00204 -0.00242 -0.01112
V9 0.00204 0.00242 0.01112
Sn1 0.03867 -0.00258 -0.00305
Sn2 -0.03867 0.00258 0.00305
Ac1 0.00000 0.00000 0.00000

strain xy +2%
stress -0.0402 0.0063 -0.0788 -0.0044 0.2611 1.2265
V1 -0.09358 0.00245 0.00058
V2 -0.02132 0.00089 0.00253
V3 -0.02756 -0.00028 -0.00765
V4 0.02756 0.00028 0.00765
V5 0.02132 -0.00089 -0.00253
V6 0.09358 -0.00245 -0.00058
V7 0.00000 0.00000 0.00000
V8 -0.03841 -0.00212 -0.01084
V9 0.03841 0.00212 0.01084
Sn1 -0.04390 0.00010 0.00097
Sn2 0.04390 -0.00010 -0.00097
Ac1 0.00000 0.00000 0.00000

strain xy -2%
stress -0.0402 0.0063 -0.0787 -0.0044 -0.2611 -1.2265
V1 0.09358 0.00245 0.00059
V2 0.02132 0.00089 0.00252
V3 0.02756 -0.00028 -0.00765
V4 -0.02756 0.00028 0.00765
V5 -0.02132 -0.00089 -0.00252
V6 -0.09358 -0.00245 -0.00059
V7 0.00000 0.00000 0.00000
V8 0.03841 -0.00212 -0.01085
V9 -0.03841 0.00212 0.01085
Sn1 0.04390 0.00010 0.00098
Sn2 -0.04390 -0.00010 -0.00098
Ac1 0.00000 0.00000 0.00000
```

## The squeezed cell

Its vectors, as rows in Å, are:

```
 4.3552   0.0000   0.0000
-2.1776   3.7717   0.0000
 0.0000   0.0000  12.9977
```

It returned this stress in GPa, positive in tension:

```
-1.3165   0.0000   0.0000
 0.0000  -1.3165   0.0000
 0.0000   0.0000  -1.3080
```

So its pressure is +1.3121 GPa from the relaxed cell's 0.0016, at a volume -1.20% from it. The largest force left on an atom is 4.9 meV/Å. Its displaced cells returned these forces in eV/Å, with the shifts in Å:

```
at rest
V1 0.00000 0.00000 -0.00006
V2 0.00000 0.00000 0.00029
V3 0.00000 0.00000 0.00331
V4 0.00000 0.00000 -0.00331
V5 0.00000 0.00000 -0.00029
V6 0.00000 0.00000 0.00006
V7 0.00000 0.00000 0.00000
V8 0.00000 0.00000 0.00489
V9 0.00000 0.00000 -0.00489
Sn1 0.00000 0.00000 -0.00049
Sn2 0.00000 0.00000 0.00049
Ac1 0.00000 0.00000 0.00000

V1 moved by 0.00477 0.00000 0.01422
V1 -0.04414 0.00010 -0.09861
V2 -0.00041 0.00000 -0.01242
V3 0.00374 -0.00001 0.05267
V4 -0.00050 0.00000 0.00278
V5 0.00465 -0.00002 0.00308
V6 0.00033 0.00000 -0.00173
V7 -0.00036 0.00000 0.01237
V8 0.01644 0.00004 0.01838
V9 -0.00011 0.00000 -0.00701
Sn1 -0.00004 0.00000 0.00415
Sn2 0.02049 -0.00012 0.02958
Ac1 -0.00009 0.00000 -0.00322

V1 moved by -0.00477 0.00000 -0.01422
V1 0.04450 0.00011 0.09591
V2 0.00039 0.00000 0.01306
V3 -0.00382 0.00000 -0.04412
V4 0.00047 0.00000 -0.00943
V5 -0.00435 -0.00002 -0.00390
V6 -0.00034 0.00000 0.00221
V7 0.00037 0.00000 -0.01194
V8 -0.01589 0.00004 -0.00819
V9 0.00015 0.00000 -0.00337
Sn1 0.00003 0.00000 -0.00512
Sn2 -0.02154 -0.00013 -0.02785
Ac1 0.00004 0.00000 0.00274

V2 moved by 0.00477 0.00000 0.01422
V1 -0.00034 0.00000 -0.01310
V2 -0.03618 0.00002 -0.16424
V3 0.00124 -0.00002 0.04411
V4 0.01825 -0.00001 0.01582
V5 -0.00178 0.00000 -0.00235
V6 0.00460 -0.00003 0.00385
V7 0.00435 0.00004 0.00432
V8 -0.00056 0.00000 0.01693
V9 0.01057 0.00000 0.02064
Sn1 -0.00082 0.00000 0.07238
Sn2 0.00036 0.00000 -0.00098
Ac1 0.00031 0.00000 0.00260

V2 moved by -0.00477 0.00000 -0.01422
V1 0.00045 0.00000 0.01244
V2 0.03666 0.00001 0.16377
V3 -0.00148 -0.00002 -0.04039
V4 -0.01871 -0.00001 -0.02185
V5 0.00189 0.00000 -0.00010
V6 -0.00439 -0.00002 -0.00314
V7 -0.00464 0.00004 -0.00402
V8 0.00062 0.00000 -0.00594
V9 -0.01034 0.00000 -0.03027
Sn1 0.00061 0.00000 -0.06979
Sn2 -0.00039 0.00000 0.00186
Ac1 -0.00026 0.00000 -0.00257

V3 moved by 0.00477 0.00000 0.01422
V1 0.00387 0.00000 0.04722
V2 0.00139 0.00001 0.04386
V3 -0.04599 0.00004 -0.14549
V4 0.00316 -0.00004 -0.01114
V5 0.01845 -0.00002 0.01776
V6 -0.00050 0.00001 0.00667
V7 0.01760 0.00000 0.02640
V8 0.00088 0.00002 0.01309
V9 0.00090 -0.00001 -0.00045
Sn1 0.00019 0.00000 -0.00337
Sn2 0.00027 -0.00001 0.00114
Ac1 -0.00022 0.00000 0.00429

V3 moved by -0.00477 0.00000 -0.01422
V1 -0.00368 0.00000 -0.04950
V2 -0.00133 0.00001 -0.04067
V3 0.04524 0.00004 0.14961
V4 -0.00280 -0.00004 0.00507
V5 -0.01849 -0.00002 -0.01989
V6 0.00047 0.00001 -0.00554
V7 -0.01747 0.00000 -0.02484
V8 -0.00096 0.00002 -0.00308
V9 -0.00079 -0.00001 -0.00923
Sn1 -0.00013 0.00000 0.00251
Sn2 -0.00027 -0.00001 0.00012
Ac1 0.00021 0.00000 -0.00454

V7 moved by 0.00477 0.00000 0.01422
V1 -0.00040 0.00000 0.01220
V2 0.00459 -0.00004 0.00440
V3 0.01746 -0.00002 0.02868
V4 0.01763 0.00002 0.02255
V5 0.00440 0.00004 0.00395
V6 -0.00033 0.00000 0.01212
V7 -0.05139 0.00000 -0.13143
V8 0.00433 0.00000 0.03029
V9 0.00437 0.00000 0.02277
Sn1 -0.00047 0.00000 0.00102
Sn2 -0.00050 0.00000 0.00206
Ac1 0.00031 0.00000 -0.00861

V8 moved by 0.00477 0.00000 0.01422
V1 0.01610 -0.00004 0.01311
V2 -0.00060 0.00001 0.01199
V3 0.00092 -0.00003 0.01115
V4 0.00085 0.00000 0.00120
V5 0.01055 0.00001 0.02571
V6 -0.00012 0.00000 -0.00168
V7 0.00443 0.00001 0.02769
V8 -0.03754 0.00004 -0.09656
V9 -0.00015 0.00000 -0.01655
Sn1 -0.00008 0.00000 -0.00136
Sn2 0.00419 0.00002 0.01545
Ac1 0.00146 0.00000 0.00986

V8 moved by -0.00477 0.00000 -0.01422
V1 -0.01624 -0.00004 -0.01354
V2 0.00058 0.00001 -0.01075
V3 -0.00093 -0.00003 -0.00500
V4 -0.00084 0.00000 -0.00765
V5 -0.01036 0.00001 -0.02526
V6 0.00014 0.00000 0.00199
V7 -0.00428 0.00001 -0.02542
V8 0.03780 0.00003 0.10381
V9 0.00023 0.00000 0.00667
Sn1 0.00004 0.00000 0.00051
Sn2 -0.00465 0.00002 -0.01477
Ac1 -0.00148 0.00000 -0.01061

Sn1 moved by 0.00477 0.00000 0.01422
V1 -0.00004 0.00000 0.00450
V2 -0.00062 0.00000 0.06965
V3 0.00016 0.00000 0.00044
V4 0.00027 0.00000 -0.00283
V5 0.00037 0.00000 -0.00172
V6 0.02052 -0.00011 0.02905
V7 -0.00048 0.00000 0.00157
V8 -0.00006 0.00000 0.00398
V9 0.00418 0.00003 0.00990
Sn1 -0.03447 0.00004 -0.15653
Sn2 0.00041 0.00000 0.00476
Ac1 0.00974 0.00004 0.03722

Sn1 moved by -0.00477 0.00000 -0.01422
V1 0.00003 0.00000 -0.00478
V2 0.00080 0.00000 -0.07255
V3 -0.00016 0.00000 0.00633
V4 -0.00026 0.00000 -0.00387
V5 -0.00039 0.00000 0.00113
V6 -0.02152 -0.00012 -0.02838
V7 0.00049 0.00000 -0.00149
V8 0.00006 0.00000 0.00585
V9 -0.00465 0.00003 -0.02032
Sn1 0.03515 0.00005 0.15788
Sn2 -0.00040 0.00000 -0.00367
Ac1 -0.00915 0.00004 -0.03614

Ac1 moved by 0.00477 0.00000 0.01422
V1 -0.00005 0.00000 -0.00290
V2 0.00027 0.00000 0.00276
V3 -0.00021 0.00000 0.00775
V4 -0.00021 0.00000 0.00108
V5 0.00030 0.00000 0.00240
V6 -0.00008 0.00000 -0.00307
V7 0.00031 0.00000 -0.00861
V8 0.00150 0.00000 0.01506
V9 0.00144 0.00000 0.00546
Sn1 0.00914 -0.00004 0.03564
Sn2 0.00976 0.00004 0.03772
Ac1 -0.02215 0.00000 -0.09328
```

## The stretched cell

Its vectors, as rows in Å, are:

```
 4.3873   0.0000   0.0000
-2.1936   3.7995   0.0000
 0.0000   0.0000  13.1192
```

It returned this stress in GPa, positive in tension:

```
1.2449  0.0000  0.0000
0.0000  1.2449  0.0000
0.0000  0.0000  1.2321
```

So its pressure is -1.2422 GPa from the relaxed cell's 0.0016, at a volume +1.20% from it. The largest force left on an atom is 3.5 meV/Å. Its displaced cells returned these forces in eV/Å, with the shifts in Å:

```
at rest
V1 0.00000 0.00000 0.00056
V2 0.00000 0.00000 0.00056
V3 0.00000 0.00000 -0.00262
V4 0.00000 0.00000 0.00262
V5 0.00000 0.00000 -0.00056
V6 0.00000 0.00000 -0.00056
V7 0.00000 0.00000 0.00000
V8 0.00000 0.00000 -0.00352
V9 0.00000 0.00000 0.00352
Sn1 0.00000 0.00000 -0.00070
Sn2 0.00000 0.00000 0.00070
Ac1 0.00000 0.00000 0.00000

V1 moved by 0.00476 0.00000 0.01423
V1 -0.04139 0.00009 -0.09558
V2 -0.00042 0.00000 -0.01077
V3 0.00386 -0.00001 0.04484
V4 -0.00046 0.00000 0.00903
V5 0.00436 -0.00002 0.00217
V6 0.00032 0.00000 -0.00174
V7 -0.00030 0.00000 0.01238
V8 0.01556 0.00004 0.00986
V9 -0.00011 0.00000 0.00084
Sn1 -0.00005 0.00000 0.00385
Sn2 0.01883 -0.00011 0.02955
Ac1 -0.00020 0.00000 -0.00442

V1 moved by -0.00476 0.00000 -0.01423
V1 0.04169 0.00010 0.09430
V2 0.00040 0.00000 0.01185
V3 -0.00392 -0.00001 -0.04810
V4 0.00043 0.00000 -0.00388
V5 -0.00409 -0.00002 -0.00346
V6 -0.00033 0.00000 0.00095
V7 0.00031 0.00000 -0.01204
V8 -0.01503 0.00004 -0.01664
V9 0.00015 0.00000 0.00576
Sn1 0.00004 0.00000 -0.00529
Sn2 -0.01980 -0.00012 -0.02749
Ac1 0.00016 0.00000 0.00405

V2 moved by 0.00476 0.00000 0.01423
V1 -0.00036 0.00000 -0.01095
V2 -0.03432 0.00002 -0.15808
V3 0.00131 -0.00002 0.03807
V4 0.01707 -0.00001 0.02016
V5 -0.00163 0.00000 -0.00002
V6 0.00433 -0.00003 0.00249
V7 0.00431 0.00003 0.00375
V8 -0.00058 0.00000 0.00657
V9 0.00996 0.00000 0.02867
Sn1 -0.00073 0.00000 0.06773
Sn2 0.00032 0.00000 -0.00046
Ac1 0.00031 0.00000 0.00206

V2 moved by -0.00476 0.00000 -0.01423
V1 0.00046 0.00000 0.01171
V2 0.03478 0.00001 0.15809
V3 -0.00154 -0.00002 -0.04619
V4 -0.01752 -0.00001 -0.01434
V5 0.00173 0.00000 -0.00256
V6 -0.00412 -0.00003 -0.00314
V7 -0.00460 0.00003 -0.00351
V8 0.00063 0.00000 -0.01281
V9 -0.00975 0.00000 -0.02125
Sn1 0.00054 0.00000 -0.06570
Sn2 -0.00035 0.00000 0.00173
Ac1 -0.00028 0.00000 -0.00203

V3 moved by 0.00476 0.00000 0.01423
V1 0.00397 0.00000 0.04600
V2 0.00144 0.00001 0.04407
V3 -0.04364 0.00004 -0.14784
V4 0.00284 -0.00004 -0.00508
V5 0.01725 -0.00002 0.01583
V6 -0.00047 0.00000 0.00637
V7 0.01655 0.00000 0.02615
V8 0.00087 0.00002 0.00533
V9 0.00092 0.00000 0.00705
Sn1 0.00021 0.00000 -0.00318
Sn2 0.00027 -0.00001 0.00113
Ac1 -0.00021 0.00000 0.00418

V3 moved by -0.00476 0.00000 -0.01423
V1 -0.00381 0.00000 -0.04694
V2 -0.00140 0.00001 -0.04024
V3 0.04303 0.00003 0.14003
V4 -0.00254 -0.00003 0.01105
V5 -0.01732 -0.00002 -0.01865
V6 0.00043 0.00000 -0.00652
V7 -0.01643 0.00000 -0.02457
V8 -0.00093 0.00002 -0.01233
V9 -0.00082 0.00000 0.00012
Sn1 -0.00016 0.00000 0.00190
Sn2 -0.00026 -0.00001 0.00058
Ac1 0.00019 0.00000 -0.00445

V7 moved by 0.00476 0.00000 0.01423
V1 -0.00033 0.00000 0.01278
V2 0.00454 -0.00004 0.00417
V3 0.01642 -0.00002 0.02246
V4 0.01656 0.00002 0.02826
V5 0.00437 0.00003 0.00311
V6 -0.00027 0.00000 0.01161
V7 -0.04929 0.00000 -0.12527
V8 0.00431 0.00000 0.01977
V9 0.00435 0.00000 0.02904
Sn1 -0.00046 0.00000 0.00074
Sn2 -0.00049 0.00000 0.00219
Ac1 0.00029 0.00000 -0.00888

V8 moved by 0.00476 0.00000 0.01423
V1 0.01521 -0.00004 0.01373
V2 -0.00063 0.00001 0.01049
V3 0.00091 -0.00003 0.00601
V4 0.00088 0.00000 0.00619
V5 0.00995 0.00000 0.02491
V6 -0.00012 0.00000 -0.00297
V7 0.00441 0.00001 0.02556
V8 -0.03522 0.00004 -0.09965
V9 -0.00034 0.00000 -0.00636
Sn1 -0.00003 0.00000 -0.00173
Sn2 0.00368 0.00001 0.01411
Ac1 0.00131 0.00000 0.00970

V8 moved by -0.00476 0.00000 -0.01423
V1 -0.01537 -0.00004 -0.01287
V2 0.00058 0.00001 -0.00879
V3 -0.00089 -0.00003 -0.01162
V4 -0.00086 0.00000 -0.00079
V5 -0.00976 0.00001 -0.02504
V6 0.00013 0.00000 0.00197
V7 -0.00426 0.00001 -0.02329
V8 0.03545 0.00003 0.08986
V9 0.00041 0.00000 0.01353
Sn1 -0.00001 0.00000 0.00047
Sn2 -0.00408 0.00002 -0.01298
Ac1 -0.00133 0.00000 -0.01044

Sn1 moved by 0.00476 0.00000 0.01423
V1 -0.00004 0.00000 0.00507
V2 -0.00055 0.00000 0.06564
V3 0.00018 0.00000 -0.00508
V4 0.00027 0.00000 0.00285
V5 0.00033 0.00000 -0.00164
V6 0.01885 -0.00011 0.02818
V7 -0.00047 0.00000 0.00151
V8 -0.00001 0.00000 -0.00463
V9 0.00367 0.00003 0.01679
Sn1 -0.03125 0.00004 -0.14675
Sn2 0.00041 0.00000 0.00505
Ac1 0.00863 0.00004 0.03301

Sn1 moved by -0.00476 0.00000 -0.01423
V1 0.00004 0.00000 -0.00408
V2 0.00072 0.00000 -0.06782
V3 -0.00019 0.00000 0.00000
V4 -0.00026 0.00000 0.00230
V5 -0.00034 0.00000 0.00055
V6 -0.01977 -0.00011 -0.02886
V7 0.00048 0.00000 -0.00141
V8 0.00001 0.00000 -0.00244
V9 -0.00409 0.00003 -0.01031
Sn1 0.03189 0.00005 0.14762
Sn2 -0.00040 0.00000 -0.00354
Ac1 -0.00809 0.00003 -0.03202

Ac1 moved by 0.00476 0.00000 0.01423
V1 -0.00017 0.00001 -0.00359
V2 0.00028 0.00000 0.00250
V3 -0.00020 0.00000 0.00171
V4 -0.00020 0.00000 0.00692
V5 0.00031 0.00000 0.00158
V6 -0.00019 0.00000 -0.00489
V7 0.00029 0.00000 -0.00887
V8 0.00134 0.00000 0.00645
V9 0.00129 0.00000 0.01374
Sn1 0.00808 -0.00003 0.03132
Sn2 0.00864 0.00004 0.03372
Ac1 -0.01948 0.00000 -0.08058
```

## The modes' shifts

Each relaxed mode's eigenvector was applied to the two cells' dynamical matrices, which gives its frequency in each to first order and keeps the modes paired. The bulk modulus from the two cells is 2.5543/0.02400 = 106.4 GPa. For the highest mode the slope is (306.70 − 300.99)/2.5543 = 2.23 cm⁻¹ per GPa, and its Grüneisen parameter, the modulus times the slope over the frequency, is 106.4 × 2.23/303.8 = 0.78. An error bar is half the difference between the slopes from squeezing and from stretching, so it holds both the noise and the curvature.

| cm⁻¹ | Symmetry | Squeezed | Stretched | Slope (cm⁻¹ per GPa) | Grüneisen parameter | Kinetic energy and motion |
| --- | --- | --- | --- | --- | --- | --- |
| 71.20 | Eu | 72.91 | 69.52 | 1.33 ± 0.03 | 1.98 | Ac 58%, V 41% |
| 71.92 | Eg | 73.29 | 70.59 | 1.06 ± 0.02 | 1.56 | Sn 51%, V 49% |
| 90.18 | A2u | 93.59 | 86.82 | 2.65 ± 0.06 | 3.13 | Ac 70%, V 30% |
| 109.46 | A1g | 110.49 | 108.57 | 0.75 ± 0.04 | 0.73 | Sn 55%, V 45% |
| 112.84 | Eu | 115.05 | 110.67 | 1.71 ± 0.04 | 1.62 | Sn 52%, V 31%, Ac 17% |
| 139.01 | Eg | 141.24 | 136.80 | 1.74 ± 0.04 | 1.33 | V 65%, Sn 35% |
| 162.76 | A2u | 165.38 | 160.16 | 2.05 ± 0.05 | 1.34 | Sn 63%, V 31% |
| 165.70 | A1g | 167.38 | 164.11 | 1.28 ± 0.01 | 0.82 | V 77%, Sn 23% |
| 188.86 | A1g | 190.30 | 187.58 | 1.06 ± 0.04 | 0.60 | V 95% |
| 189.85 | Eu | 192.58 | 187.21 | 2.10 ± 0.03 | 1.18 | V 83%, Sn 17% |
| 190.68 | A2u | 192.53 | 188.92 | 1.41 ± 0.01 | 0.79 | V 99% |
| 201.18 | Eg | 204.25 | 198.18 | 2.37 ± 0.04 | 1.26 | V 91% |
| 230.67 | A2u | 233.18 | 228.12 | 1.98 ± 0.07 | 0.91 | V 96% |
| 234.49 | Eu | 237.20 | 231.78 | 2.12 ± 0.06 | 0.96 | V 100% |
| 236.27 | A1g | 238.47 | 234.24 | 1.66 ± 0.02 | 0.75 | V 89% |
| 241.26 | A2u | 244.56 | 237.88 | 2.62 ± 0.11 | 1.15 | V 97% |
| 247.17 | Eg | 251.24 | 243.12 | 3.18 ± 0.09 | 1.37 | V 96% |
| 251.29 | Eu | 255.23 | 247.37 | 3.08 ± 0.08 | 1.30 | V 95% |
| 264.53 | Eg | 268.23 | 260.86 | 2.89 ± 0.07 | 1.16 | V 99% |
| 272.34 | A1g | 274.17 | 270.82 | 1.31 ± 0.09 | 0.51 | V 94% |
| 287.77 | Eu | 291.37 | 284.19 | 2.81 ± 0.08 | 1.04 | V 100% |
| 303.85 | A2u | 306.70 | 300.99 | 2.23 ± 0.07 | 0.78 | V 96% |

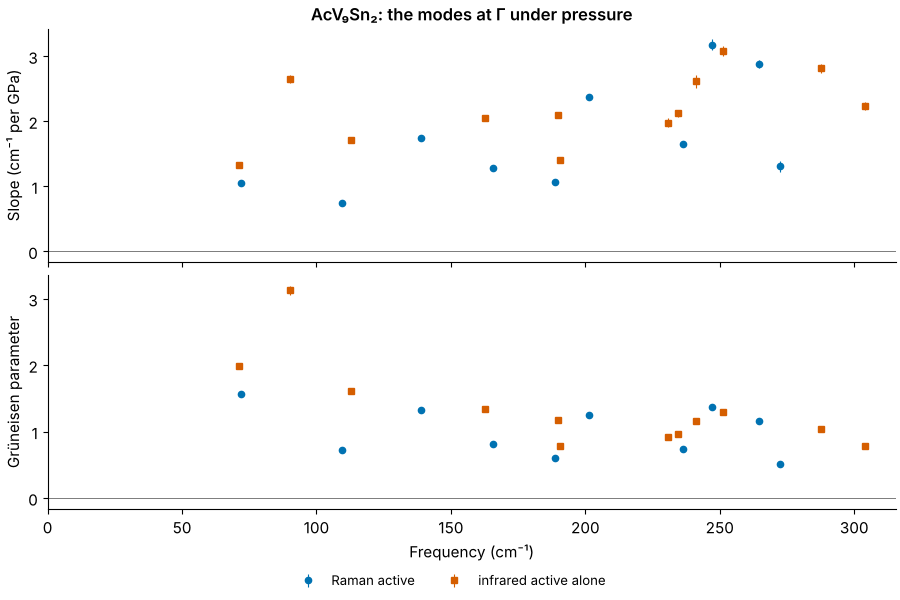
The slope with pressure (top) and the Grüneisen parameter (bottom) of each mode at Γ of ordering F1-1 (P-3m1). An error bar is half the difference between the slopes from squeezing and from stretching.

The error bars are numerical, and rounded up. They leave out the functional's own error, which is usually the larger, and all effects of temperature.

```
Our DFT code, r²SCAN+rVV10 with spin, the stress and forces of a strained cell: 12 atoms (P-3m1 at rest), 10×10×3 k-points, 500 eV, 17 s (median of 12 runs) on one NVIDIA H100 GPU
Our DFT code, r²SCAN+rVV10 with spin, the forces in the squeezed cell: 12 atoms (P-3m1 at rest), 9×9×3 k-points, 500 eV, 23 s (median of 13 runs) on one NVIDIA H100 GPU
Our DFT code, r²SCAN+rVV10 with spin, the forces in the stretched cell: 12 atoms (P-3m1 at rest), 9×9×3 k-points, 500 eV, 24 s (median of 13 runs) on one NVIDIA H100 GPU
```
